# The orderings of Zn5SbSe4SCl3 on framework F2

The nominal charges in Zn5SbSe4SCl3 are Zn +2, Sb +3, Se -2, S -2 and Cl -1. This lists ways in which its elements can be arranged on one framework, each relaxed, atoms and cell together. These energies come from a learned interatomic potential, not from DFT, and are for static structures at zero pressure.

Framework F2 was taken from state S89. In its cell of 56 atoms, S, Cl and Se share sites, which gives 1093966309800 arrangements. With the shared sites taken as alike it has space group P1, and 1 symmetry operations map the cell on itself. 1337 distinct ones were relaxed. A lattice cluster expansion proposed most of them, by importance sampling, but every energy is the potential's own. In 292 the atoms left the framework as they relaxed.

The mean cell, in Å and degrees: a 5.683, b 11.417, c 21.221, α 86.7, β 85.9, γ 89.4
Its other atoms, in fractional coordinates:
Zn 0.913 0.706 0.642
Zn 0.972 0.735 0.368
Zn 0.346 0.196 0.816
Zn 0.342 0.665 0.986
Zn 0.466 0.229 0.516
Zn 0.425 0.464 0.644
Zn 0.433 0.484 0.372
Zn 0.845 0.954 0.788
Zn 0.363 0.393 0.986
Zn 0.959 0.974 0.511
Zn 0.879 0.221 0.674
Zn 0.977 0.229 0.361
Zn 0.386 0.695 0.793
Zn 0.850 0.169 0.991
Zn 0.446 0.733 0.515
Zn 0.387 0.973 0.656
Zn 0.483 0.981 0.369
Zn 0.849 0.470 0.791
Zn 0.353 0.936 0.989
Zn 0.967 0.458 0.514
Sb 0.149 0.538 0.200
Sb 0.554 0.308 0.193
Sb 0.089 0.026 0.181
Sb 0.591 0.792 0.174
The shared sites:
1 0.058 0.778 0.161
2 0.099 0.585 0.818
3 0.270 0.126 0.317
4 0.166 0.329 0.699
5 0.141 0.810 0.931
6 0.190 0.091 0.572
7 0.216 0.354 0.444
8 0.106 0.528 0.049
9 0.526 0.018 0.167
10 0.650 0.307 0.811
11 0.776 0.884 0.316
12 0.641 0.586 0.704
13 0.588 0.072 0.929
14 0.695 0.843 0.573
15 0.711 0.609 0.444
16 0.584 0.274 0.050
17 0.054 0.274 0.158
18 0.135 0.050 0.816
19 0.274 0.634 0.318
20 0.153 0.829 0.698
21 0.117 0.289 0.928
22 0.190 0.593 0.572
23 0.222 0.858 0.446
24 0.038 0.019 0.051
25 0.576 0.528 0.163
26 0.638 0.803 0.830
27 0.773 0.371 0.320
28 0.654 0.069 0.701
29 0.596 0.533 0.932
30 0.699 0.340 0.578
31 0.718 0.105 0.448
32 0.603 0.792 0.035

Each line gives the elements on the shared sites in that order, the space group before relaxing if it isn't P1, the number of arrangements that symmetry makes the same as this one, the relaxed volume in Å³/atom, and the energy in meV per atom above the lowest state of Zn5SbSe4SCl3 that the search found. These are the 100 lowest of the 1337, in no order.

Se Cl Se S Cl S Se Cl Se Cl Se Se Cl Se S Cl Se Cl Se Se Cl Se Se Cl Se Cl Se Se Cl S Se Cl, ×1, 23.80, +1.6
Se Cl Se S Cl Se Se Cl Se Cl Se S Cl Se Se Cl Se Cl Se S Cl S Se Cl Se Cl Se Se Cl Se Se Cl, ×1, 23.80, +1.0
Se Cl Se S Cl S Se Cl Se Cl Se Se Cl S Se Cl Se Cl Se Se Cl Se Se Cl Se Cl Se S Cl Se Se Cl, ×1, 23.80, +1.2
Se Cl Se Se Cl Se Se Cl Se Cl Se Se Cl S S Cl Se Cl Se S Cl Se Se Cl Se Cl Se Se Cl S Se Cl, ×1, 23.79, +1.6
Se Cl Se S Cl S Se Cl Se Cl Se Se Cl S Se Cl Se Cl Se S Cl Se Se Cl Se Cl Se Se Cl Se Se Cl, ×1, 23.80, +1.4
Se Cl Se Se Cl Se Se Cl Se Cl Se Se Cl Se Se Cl Se Cl Se S Cl S S Cl Se Cl Se Se Cl Se S Cl, ×1, 23.79, +1.7
Se Cl Se Se Cl Se S Cl Se Cl Se Se Cl S Se Cl Se Cl Se S Cl Se Se Cl Se Cl Se Se Cl S Se Cl, ×1, 23.79, +1.7
Se Cl Se S Cl Se Se Cl Se Cl Se S Cl Se Se Cl Se Cl Se S Cl Se Se Cl Se Cl Se S Cl Se Se Cl, ×1, 23.80, +1.0
Se Cl Se Se Cl Se S Cl Se Cl Se Se Cl Se Se Cl Se Cl Se Se Cl S Se Cl Se Cl Se S Cl S Se Cl, ×1, 23.79, +1.6
Se Cl Se S Cl Se S Cl Se Cl Se S Cl Se Se Cl Se Cl Se Se Cl Se Se Cl Se Cl Se Se Cl S Se Cl, ×1, 23.80, +1.4
Se Cl Se Se Cl Se Se Cl Se Cl Se Se Cl S Se Cl Se Cl Se S Cl S Se Cl Se Cl Se S Cl Se Se Cl, ×1, 23.80, +1.1
Se Cl Se S Cl Se Se Cl Se Cl Se S Cl S Se Cl Se Cl Se S Cl Se Se Cl Se Cl Se Se Cl Se Se Cl, ×1, 23.80, +0.9
Se Cl Se S Cl Se S Cl Se Cl Se S Cl Se Se Cl Se Cl Se Se Cl Se S Cl Se Cl Se Se Cl Se Se Cl, ×1, 23.79, +1.6
Se Cl Se S Cl Se S Cl Se Cl Se S Cl Se S Cl Se Cl Se Se Cl Se Se Cl Se Cl Se Se Cl Se Se Cl, ×1, 23.80, +1.5
Se Cl Se Se Cl S Se Cl Se Cl Se S Cl S Se Cl Se Cl Se S Cl Se Se Cl Se Cl Se Se Cl Se Se Cl, ×1, 23.79, +1.1
Se Cl Se Se Cl S S Cl Se Cl Se S Cl Se Se Cl Se Cl Se Se Cl Se Se Cl Se Cl Se Se Cl S Se Cl, ×1, 23.80, +1.6
Se Cl Se Se Cl Se S Cl Se Cl Se Se Cl Se Se Cl Se Cl Se S Cl S Se Cl Se Cl Se Se Cl S Se Cl, ×1, 23.79, +1.7
Se Cl Se Se Cl S S Cl Se Cl Se S Cl Se S Cl Se Cl Se Se Cl Se Se Cl Se Cl Se Se Cl Se Se Cl, ×1, 23.79, +1.7
Se Cl Se Se Cl S S Cl Se Cl Se S Cl Se Se Cl Se Cl Se Se Cl Se S Cl Se Cl Se Se Cl Se Se Cl, ×1, 23.80, +1.7
Se Cl Se Se Cl Se Se Cl Se Cl Se Se Cl Se Se Cl Se Cl Se Se Cl S S Cl Se Cl Se S Cl S Se Cl, ×1, 23.79, +1.5
Se Cl Se S Cl Se Se Cl Se Cl Se S Cl Se S Cl Se Cl Se Se Cl Se Se Cl Se Cl Se Se Cl S Se Cl, ×1, 23.80, +1.2
Se Cl Se Se Cl S Se Cl Se Cl Se S Cl Se Se Cl Se Cl Se S Cl Se Se Cl Se Cl Se S Cl Se Se Cl, ×1, 23.79, +0.9
Se Cl Se S Cl S Se Cl Se Cl Se Se Cl Se Se Cl Se Cl Se S Cl S Se Cl Se Cl Se Se Cl Se Se Cl, ×1, 23.80, +1.4
Se Cl Se Se Cl S Se Cl Se Cl Se S Cl Se Se Cl Se Cl Se S Cl Se S Cl Se Cl Se Se Cl Se Se Cl, ×1, 23.81, +1.1
Se Cl Se Se Cl S Se Cl Se Cl Se S Cl Se S Cl Se Cl Se S Cl Se Se Cl Se Cl Se Se Cl Se Se Cl, ×1, 23.80, +1.0
Se Cl Se S Cl Se Se Cl Se Cl Se S Cl Se Se Cl Se Cl Se Se Cl Se S Cl Se Cl Se S Cl Se Se Cl, ×1, 23.80, +1.2
Se Cl Se Se Cl S S Cl Se Cl Se S Cl S Se Cl Se Cl Se Se Cl Se Se Cl Se Cl Se Se Cl Se Se Cl, ×1, 23.79, +1.4
Se Cl Se S Cl Se Se Cl Se Cl Se S Cl Se Se Cl Se Cl Se Se Cl Se Se Cl Se Cl Se S Cl S Se Cl, ×1, 23.80, +1.1
Se Cl Se Se Cl S Se Cl Se Cl Se S Cl Se Se Cl Se Cl Se S Cl Se Se Cl Se Cl Se Se Cl S Se Cl, ×1, 23.80, +1.0
Se Cl Se S Cl Se Se Cl Se Cl Se S Cl S Se Cl Se Cl Se Se Cl Se Se Cl Se Cl Se Se Cl S Se Cl, ×1, 23.81, +1.2
Se Cl Se S Cl Se S Cl Se Cl Se S Cl Se Se Cl Se Cl Se S Cl Se Se Cl Se Cl Se Se Cl Se Se Cl, ×1, 23.79, +1.2
Se Cl Se Se Cl Se S Cl Se Cl Se Se Cl Se Se Cl Se Cl Se S Cl S Se Cl Se Cl Se S Cl Se Se Cl, ×1, 23.79, +1.1
Se Cl Se Se Cl S S Cl Se Cl Se S Cl Se Se Cl Se Cl Se Se Cl Se Se Cl Se Cl Se S Cl Se Se Cl, ×1, 23.79, +1.3
Se Cl Se S Cl Se Se Cl Se Cl Se S Cl S S Cl Se Cl Se Se Cl Se Se Cl Se Cl Se Se Cl Se Se Cl, ×1, 23.79, +1.1
Se Cl Se Se Cl S S Cl Se Cl Se S Cl Se Se Cl Se Cl Se S Cl Se Se Cl Se Cl Se Se Cl Se Se Cl, ×1, 23.79, +1.1
Se Cl Se S Cl S Se Cl Se Cl Se Se Cl Se Se Cl Se Cl Se S Cl Se Se Cl Se Cl Se Se Cl Se S Cl, ×1, 23.80, +1.4
Se Cl Se Se Cl S Se Cl Se Cl Se S Cl S S Cl Se Cl Se Se Cl Se Se Cl Se Cl Se Se Cl Se Se Cl, ×1, 23.80, +1.6
Se Cl Se S Cl Se Se Cl Se Cl Se S Cl Se S Cl Se Cl Se S Cl Se Se Cl Se Cl Se Se Cl Se Se Cl, ×1, 23.80, +1.1
Se Cl Se Se Cl S Se Cl Se Cl Se S Cl Se Se Cl Se Cl Se Se Cl Se S Cl Se Cl Se S Cl Se Se Cl, ×1, 23.80, +1.3
Se Cl Se S Cl Se Se Cl Se Cl Se S Cl Se Se Cl Se Cl Se S Cl Se S Cl Se Cl Se Se Cl Se Se Cl, ×1, 23.80, +1.2
Se Cl Se S Cl S Se Cl Se Cl Se Se Cl Se S Cl Se Cl Se Se Cl S Se Cl Se Cl Se Se Cl Se Se Cl, ×1, 23.80, +1.7
Se Cl Se S Cl Se Se Cl Se Cl Se S Cl Se Se Cl Se Cl Se S Cl Se Se Cl Se Cl Se Se Cl S Se Cl, ×1, 23.80, +0.9
Se Cl Se S Cl Se S Cl Se Cl Se S Cl S Se Cl Se Cl Se Se Cl Se Se Cl Se Cl Se Se Cl Se Se Cl, ×1, 23.79, +1.0
Se Cl Se S Cl S Se Cl Se Cl Se Se Cl Se S Cl Se Cl Se S Cl Se Se Cl Se Cl Se Se Cl Se Se Cl, ×1, 23.79, +1.2
Se Cl Se S Cl S Se Cl Se Cl Se Se Cl Se Se Cl Se Cl Se S Cl Se Se Cl Se Cl Se Se Cl S Se Cl, ×1, 23.80, +1.4
Se Cl Se Se Cl Se S Cl Se Cl Se Se Cl S Se Cl Se Cl Se S Cl Se Se Cl Se Cl Se S Cl Se Se Cl, ×1, 23.79, +1.1
Se Cl Se S Cl S S Cl Se Cl Se Se Cl S Se Cl Se Cl Se Se Cl Se Se Cl Se Cl Se Se Cl Se Se Cl, ×1, 23.80, +1.6
Se Cl Se Se Cl S S Cl Se Cl Se S Cl Se Se Cl Se Cl Se Se Cl S Se Cl Se Cl Se Se Cl Se Se Cl, ×1, 23.80, +1.6
Se Cl Se S Cl Se Se Cl Se Cl Se S Cl Se Se Cl Se Cl Se S Cl Se Se Cl Se Cl Se Se Cl Se S Cl, ×1, 23.79, +1.1
Se Cl Se S Cl Se S Cl Se Cl Se S Cl Se Se Cl Se Cl Se Se Cl S Se Cl Se Cl Se Se Cl Se Se Cl, ×1, 23.79, +1.3
Se Cl Se S Cl S S Cl Se Cl Se Se Cl Se Se Cl Se Cl Se S Cl Se Se Cl Se Cl Se Se Cl Se Se Cl, ×1, 23.80, +1.5
Se Cl Se S Cl S Se Cl Se Cl Se Se Cl S S Cl Se Cl Se Se Cl Se Se Cl Se Cl Se Se Cl Se Se Cl, ×1, 23.80, +1.5
Se Cl Se Se Cl S Se Cl Se Cl Cl Se Cl S Se Cl Se Cl Se S Cl Se Se Cl Se Cl Se Se Cl S Se Se, ×1, 23.93, +1.3
Se Cl Se S Cl S Se Cl Se Cl Se Se Cl Se S Cl Se Cl Se Se Cl Se Se Cl Se Cl Se S Cl Se Se Cl, ×1, 23.80, +1.2
Se Cl Se S Cl S Se Cl Se Cl Se S Cl Se Se Cl Se Cl Se S Cl Se Se Cl Se Cl Se Se Cl Se Se Cl, ×1, 23.79, +0.9
Se Cl Se Se Cl Se S Cl Se Cl Se S Cl Se Se Cl Se Cl Se S Cl Se S Cl Se Cl Se Se Cl Se Se Cl, ×1, 23.79, +1.6
Se Cl Se Se Cl Se Se Cl Se Cl Se S Cl S Se Cl Se Cl Se Se Cl Se S Cl Se Cl Se Se Cl S Se Cl, ×1, 23.79, +1.7
Se Cl Se S Cl Se Se Cl Se Cl Se Se Cl Se Se Cl Se Cl Se S Cl Se Se Cl Se Cl Se Se Cl S S Cl, ×1, 23.80, +1.3
Se Cl Se S Cl Se Se Cl Se Cl Se Se Cl Se S Cl Se Cl Se S Cl Se Se Cl Se Cl Se Se Cl Se S Cl, ×1, 23.80, +1.5
Se Cl Se Se Cl Se S Cl Se Cl Se S Cl Se Se Cl Se Cl Se S Cl Se Se Cl Se Cl Se Se Cl S Se Cl, ×1, 23.79, +1.2
Se Cl Se Se Cl S Se Cl Se Cl Se Se Cl Se Se Cl Se Cl Se S Cl Se Se Cl Se Cl Se Se Cl S S Cl, ×1, 23.80, +1.6
Se Cl Se Se Cl Se S Cl Se Cl Se S Cl Se Se Cl Se Cl Se Se Cl Se S Cl Se Cl Se S Cl Se Se Cl, ×1, 23.79, +1.6
Se Cl Se S Cl S Se Cl Se Cl Se S Cl S Se Cl Se Cl Se Se Cl Se Se Cl Se Cl Se Se Cl Se Se Cl, ×1, 23.81, +1.0
Se Cl Se Se Cl Se Se Cl Se Cl Se S Cl S Se Cl Se Cl Se S Cl Se Se Cl Se Cl Se S Cl Se Se Cl, ×1, 23.79, +1.0
Se Cl Se S Cl Se Se Cl Se Cl Se Se Cl S Se Cl Se Cl Se S Cl S Se Cl Se Cl Se Se Cl Se Se Cl, ×1, 23.80, +1.3
Se Cl Se Se Cl Se S Cl Se Cl Se S Cl S Se Cl Se Cl Se Se Cl Se Se Cl Se Cl Se Se Cl S Se Cl, ×1, 23.79, +1.7
Se Cl Se Se Cl Se Se Cl Se Cl Se S Cl Se S Cl Se Cl Se S Cl Se Se Cl Se Cl Se Se Cl S Se Cl, ×1, 23.80, +1.1
Se Cl Se Se Cl S Se Cl Se Cl Se Se Cl Se S Cl Se Cl Se S Cl Se Se Cl Se Cl Se Se Cl S Se Cl, ×1, 23.79, +1.4
Se Cl Se Se Cl Se Se Cl Se Cl Se S Cl Se Se Cl Se Cl Se Se Cl S S Cl Se Cl Se Se Cl S Se Cl, ×1, 23.79, +1.6
Se Cl Se S Cl Se Se Cl Se Cl Se Se Cl S S Cl Se Cl Se Se Cl Se Se Cl Se Cl Se Se Cl S Se Cl, ×1, 23.80, +1.7
Se Cl Se Se Cl Se S Cl Se Cl Se S Cl S Se Cl Se Cl Se Se Cl Se Se Cl Se Cl Se Se Cl Se S Cl, ×1, 23.79, +1.7
Se Cl Se S Cl Se S Cl Se Cl Se Se Cl Se S Cl Se Cl Se S Cl Se Se Cl Se Cl Se Se Cl Se Se Cl, ×1, 23.80, +1.7
Se Cl Se S Cl Se S Cl Se Cl Se Se Cl Se Se Cl Se Cl Se S Cl Se Se Cl Se Cl Se Se Cl S Se Cl, ×1, 23.80, +1.6
Se Cl Se S Cl Se S Cl Se Cl Se Se Cl Se Se Cl Se Cl Se Se Cl Se S Cl Se Cl Se S Cl Se Se Cl, ×1, 23.81, +1.7
Se Cl Se S Cl Se Se Cl Se Cl Se Se Cl S Se Cl Se Cl Se S Cl Se Se Cl Se Cl Se S Cl Se Se Cl, ×1, 23.80, +1.0
Se Cl Se Se Cl S S Cl Se Cl Se Se Cl Se Se Cl Se Cl Se S Cl Se Se Cl Se Cl Se Se Cl S Se Cl, ×1, 23.79, +1.7
Se Cl Se S Cl Se Se Cl Se Cl Se Se Cl Se S Cl Se Cl Se S Cl Se Se Cl Se Cl Se Se Cl S Se Cl, ×1, 23.80, +1.3
Se Cl Se Se Cl S S Cl Se Cl Se Se Cl S Se Cl Se Cl Se S Cl Se Se Cl Se Cl Se Se Cl Se Se Cl, ×1, 23.79, +1.7
Se Cl Se Se Cl Se Se Cl Se Cl Se S Cl Se Se Cl Se Cl Se S Cl S Se Cl Se Cl Se Se Cl S Se Cl, ×1, 23.79, +1.1
Se Cl Se S Cl Se Se Cl Se Cl Se Se Cl S S Cl Se Cl Se S Cl Se Se Cl Se Cl Se Se Cl Se Se Cl, ×1, 23.80, +1.3
Se Cl Se S Cl Se Se Cl Se Cl Se Se Cl S Se Cl Se Cl Se S Cl Se Se Cl Se Cl Se Se Cl S Se Cl, ×1, 23.80, +1.4
Se Cl Se Se Cl S Se Cl Se Cl Se Se Cl S S Cl Se Cl Se S Cl Se Se Cl Se Cl Se Se Cl Se Se Cl, ×1, 23.79, +1.6
Se Cl Se Se Cl Se S Cl Se Cl Se S Cl Se Se Cl Se Cl Se S Cl S Se Cl Se Cl Se Se Cl Se Se Cl, ×1, 23.79, +1.2
Se Cl Se S Cl Se S Cl Se Cl Se Se Cl S Se Cl Se Cl Se S Cl Se Se Cl Se Cl Se Se Cl Se Se Cl, ×1, 23.79, +1.5
Se Cl Se Se Cl Se Se Cl Se Cl Se S Cl Se Se Cl Se Cl Se S Cl Se Se Cl Se Cl Se S Cl S Se Cl, ×1, 23.79, +0.9
Se Cl Se S Cl S Se Cl Se Cl Se S Cl Se Se Cl Se Cl Se Se Cl Se Se Cl Se Cl Se Se Cl S Se Cl, ×1, 23.80, +1.1
Se Cl Se S Cl Se Se Cl Se Cl Se Se Cl Se S Cl Se Cl Se S Cl S Se Cl Se Cl Se Se Cl Se Se Cl, ×1, 23.79, +1.4
Se Cl Se S Cl S Se Cl Se Cl Se S Cl Se S Cl Se Cl Se Se Cl Se Se Cl Se Cl Se Se Cl Se Se Cl, ×1, 23.81, +1.0
Se Cl Se Se Cl Se Se Cl Se Cl Se S Cl Se Se Cl Se Cl Se S Cl Se S Cl Se Cl Se S Cl Se Se Cl, ×1, 23.79, +1.1
Se Cl Se Se Cl Se Se Cl Se Cl Se S Cl S S Cl Se Cl Se S Cl Se Se Cl Se Cl Se Se Cl Se Se Cl, ×1, 23.79, +1.2
Se Cl Se Se Cl Se Se Cl Se Cl Se S Cl S Se Cl Se Cl Se S Cl Se S Cl Se Cl Se Se Cl Se Se Cl, ×1, 23.80, +1.3
Se Cl Se Se Cl Se Se Cl Se Cl Se S Cl S Se Cl Se Cl Se S Cl Se Se Cl Se Cl Se Se Cl S Se Cl, ×1, 23.79, +1.1
Se Cl Se S Cl Se Se Cl Se Cl Se Se Cl S S Cl Se Cl Se Se Cl S Se Cl Se Cl Se Se Cl Se Se Cl, ×1, 23.79, +1.6
Se Cl Se Se Cl Se Se Cl Se Cl Se S Cl S Se Cl Se Cl Se Se Cl Se Se Cl Se Cl Se S Cl S Se Cl, ×1, 23.79, +1.4
Se Cl Se S Cl Se S Cl Se Cl Se Se Cl Se Se Cl Se Cl Se S Cl S Se Cl Se Cl Se Se Cl Se Se Cl, ×1, 23.80, +1.6
Se Cl Se Se Cl Se S Cl Se Cl Se S Cl Se Se Cl Se Cl Se S Cl Se Se Cl Se Cl Se S Cl Se Se Cl, ×1, 23.79, +1.1
Se Cl Se S Cl S S Cl Se Cl Se S Cl Se Se Cl Se Cl Se Se Cl Se Se Cl Se Cl Se Se Cl Se Se Cl, ×1, 23.80, +1.1
Se Cl Se Se Cl Se S Cl Se Cl Se S Cl S Se Cl Se Cl Se S Cl Se Se Cl Se Cl Se Se Cl Se Se Cl, ×1, 23.78, +1.1
Se Cl Se Se Cl S Se Cl Se Cl Se Se Cl Se S Cl Se Cl Se S Cl S Se Cl Se Cl Se Se Cl Se Se Cl, ×1, 23.80, +1.6
Se Cl Se S Cl Se Se Cl Se Cl Se Se Cl S Se Cl Se Cl Se S Cl Se Se Cl Se Cl Se Se Cl Se S Cl, ×1, 23.80, +1.3

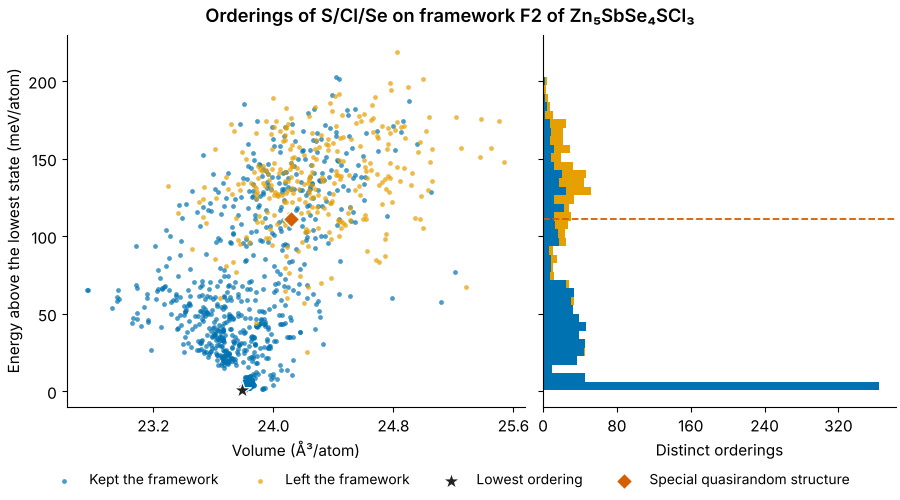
A sample of 1,337 orderings of S/Cl/Se in the 56-atom cell of framework F2, weighted towards low energies, lies from +0.9 to +219.0 meV/atom once relaxed. The special quasirandom structure lies at +111.0. In 292 the atoms left the framework.
